# The search for the structures of Sr5Ti9Hg3PbO27

The nominal charges in Sr5Ti9Hg3PbO27 are Sr +2, Ti +4, Hg +2, Pb +2 and O -2. A search relaxed 25930 starts, in cells of up to 45 atoms, and found 2268 distinct states, numbered from the lowest. These energies come from a learned interatomic potential, not from DFT, and are for static structures at zero pressure. They are in meV per atom above the lowest state. A structure is given by its space group, its conventional cell in Å and degrees, and one atom of each site, with its Wyckoff position and fractional coordinates. Wave vectors and meshes refer to the primitive cell that was calculated, which isn't always the one printed. An atom's neighbours are those within 1.2 times the distance of its nearest, with each distance scaled by the two atoms' covalent radii, and any within the sum of those radii.

## The course of the search

Of the states, 87 lie within 5 meV/atom of the lowest, 487 within 10, 862 within 25, 932 within 50 and 1154 within 100. After the first search, 3 more lineages each began from starts of their own, and then all were merged. Before the merger the first search ended at +0.2 meV/atom, and the others at +5.2, 0.0 and +0.2. No start reached the lowest state directly: it came from changing or reordering another. Within 50 meV/atom of it, starts reached 917 states, 333 of them only once and 121 twice. By the Chao1 estimate about 453 more in that range were missed.

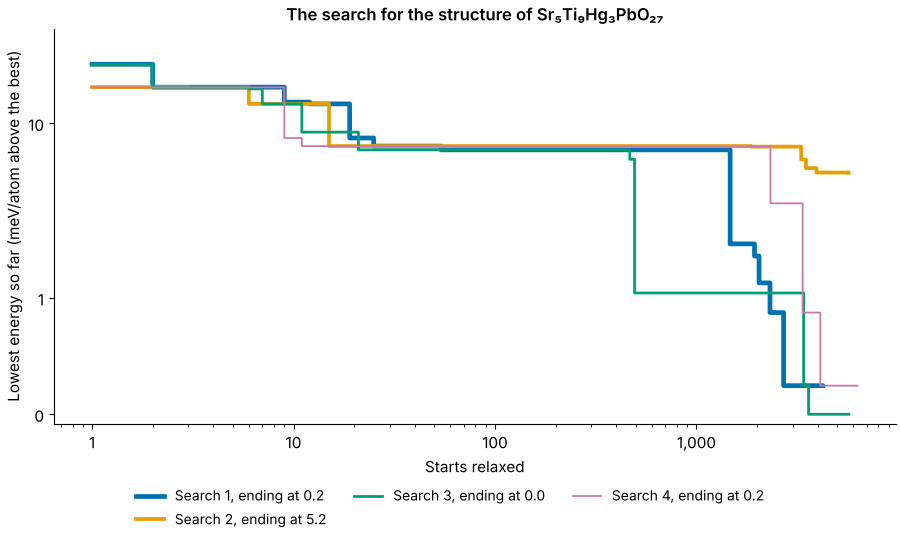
The lowest energy against the number of starts in 4 independent searches, which ended at 0.2, 5.2, 0.0 and 0.2 meV/atom above the lowest state. They were then merged, and 3,960 more starts, not shown, found nothing lower. The energy axis is linear up to 1 meV/atom and logarithmic above.

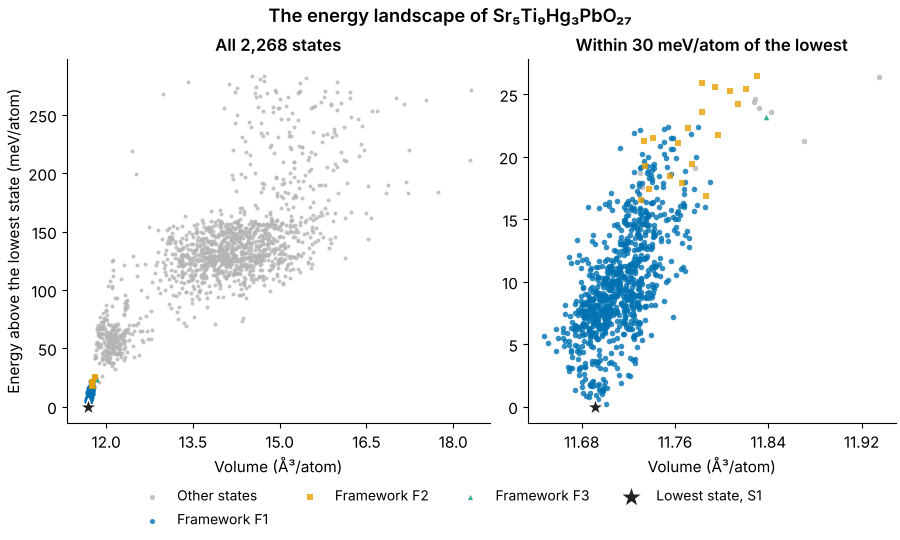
The energy and volume of the 2,268 states that the search relaxed fully, of which 868 lie within 30 meV/atom of the lowest. The lowest, S1, has space group P1 and 11.69 Å³/atom. Only the lower starts were followed to the end, so high states are under-counted. A framework's colour marks any state that loosely matches its geometry, in a cell of any size.

## The low-lying structures

S1, with 45 atoms in the cell that was calculated:
P1; a 5.450, b 9.490, c 11.663, α 66.5, β 90.0, γ 73.5
Sr 0.672 0.162 0.950
Sr 0.004 0.498 0.838
Sr 0.335 0.833 0.730
Sr 0.669 0.166 0.620
Sr 0.343 0.824 0.059
Ti 0.507 0.495 0.673
Ti 0.826 0.824 0.559
Ti 0.184 0.150 0.453
Ti 0.511 0.489 0.342
Ti 0.833 0.823 0.234
Ti 0.181 0.156 0.120
Ti 0.507 0.491 0.008
Ti 0.843 0.826 0.899
Ti 0.171 0.161 0.786
Hg 0.003 0.493 0.507
Hg 0.335 0.821 0.396
Hg 0.679 0.151 0.285
Pb 0.019 0.480 0.177
O 0.948 0.033 0.178
O 0.841 0.347 0.727
O 0.155 0.162 0.946
O 0.338 0.335 0.040
O 0.130 0.638 0.595
O 0.483 0.514 0.825
O 0.659 0.676 0.941
O 0.528 0.030 0.502
O 0.855 0.829 0.715
O 0.984 0.010 0.826
O 0.796 0.298 0.376
O 0.141 0.163 0.607
O 0.357 0.322 0.725
O 0.193 0.704 0.286
O 0.581 0.485 0.500
O 0.605 0.695 0.607
O 0.477 0.989 0.155
O 0.751 0.845 0.383
O 0.069 0.967 0.491
O 0.835 0.349 0.047
O 0.233 0.185 0.272
O 0.262 0.375 0.397
O 0.165 0.675 0.937
O 0.461 0.511 0.164
O 0.709 0.649 0.269
O 0.493 0.999 0.830
O 0.853 0.846 0.054
Sr has 10 to 12 O at 2.48–3.03 Å (uncounted ones from 3.00); Ti has 6 O at 1.82–2.13 Å; Hg has 4 or 5 O at 2.25–2.67 Å (uncounted ones from 2.74); Pb has 9 O at 2.47–2.96 Å (uncounted ones from 2.97).
Volume 11.69 Å³/atom. Energy 0.0 meV/atom.
By those neighbours, the Sr polyhedra share corners and faces with one another and form sheets; the Ti polyhedra share corners with one another and form a three-dimensional network; the Hg polyhedra share corners with one another and form isolated groups; no two Pb share an anion. All the bonds between cations and anions together form a three-dimensional network.

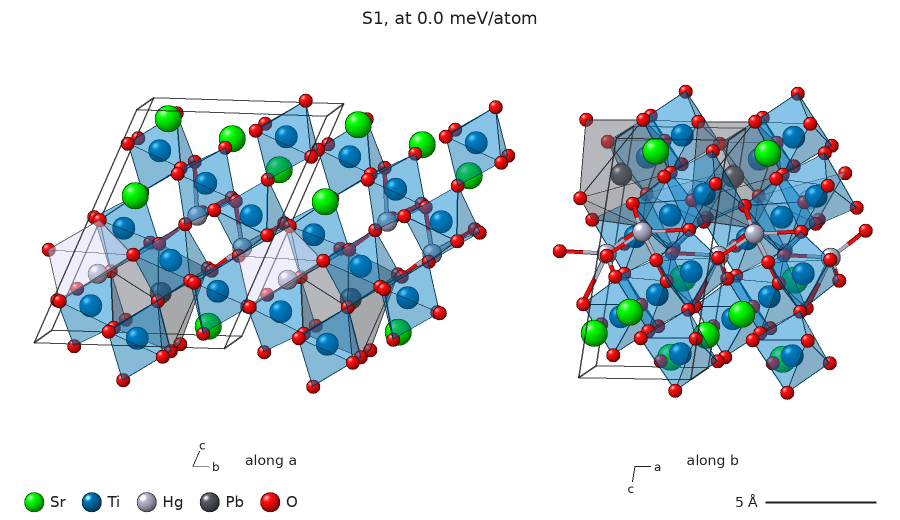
S1, at 0.0 meV/atom, seen along a (left) and along b (right), with its conventional cell outlined. Polyhedra are drawn round Ti, Hg and Pb where four to nine neighbours enclose it, and the bonds of Sr are left out.

S2, with 45 atoms in the cell that was calculated:
P1; a 5.481, b 8.636, c 11.731, α 89.1, β 90.0, γ 71.5
Sr 0.869 0.257 0.807
Sr 0.102 0.805 0.701
Sr 0.321 0.360 0.585
Sr 0.544 0.923 0.478
Sr 0.777 0.473 0.364
Ti 0.043 0.905 0.974
Ti 0.255 0.471 0.862
Ti 0.493 0.027 0.753
Ti 0.715 0.585 0.639
Ti 0.931 0.141 0.527
Ti 0.167 0.692 0.421
Ti 0.391 0.252 0.302
Ti 0.599 0.798 0.198
Ti 0.812 0.360 0.082
Hg 0.204 0.582 0.143
Hg 0.430 0.136 0.030
Hg 0.648 0.695 0.921
Pb 0.996 0.013 0.248
O 0.899 0.643 0.522
O 0.881 0.764 0.304
O 0.130 0.693 0.923
O 0.143 0.207 0.426
O 0.128 0.356 0.188
O 0.349 0.243 0.825
O 0.402 0.756 0.333
O 0.259 0.820 0.116
O 0.612 0.807 0.699
O 0.651 0.300 0.215
O 0.503 0.383 0.998
O 0.808 0.364 0.592
O 0.744 0.903 0.080
O 0.813 0.989 0.859
O 0.035 0.920 0.488
O 0.934 0.459 0.956
O 0.014 0.524 0.740
O 0.275 0.478 0.375
O 0.347 0.925 0.889
O 0.198 0.081 0.658
O 0.447 0.041 0.255
O 0.498 0.521 0.772
O 0.402 0.639 0.551
O 0.701 0.590 0.150
O 0.687 0.095 0.648
O 0.642 0.195 0.428
O 0.001 0.144 0.036
Sr has 11 or 12 O at 2.50–3.06 Å; Ti has 6 O at 1.80–2.14 Å; Hg has 2 or 5 O at 2.17–2.63 Å (uncounted ones from 2.61); Pb has 7 O at 2.41–2.77 Å.
Volume 11.70 Å³/atom. Energy +0.2 meV/atom.
By those neighbours, the Sr polyhedra share corners and faces with one another and form sheets; the Ti polyhedra share corners with one another and form a three-dimensional network; the Hg polyhedra share corners with one another and form isolated groups; no two Pb share an anion. All the bonds between cations and anions together form a three-dimensional network.

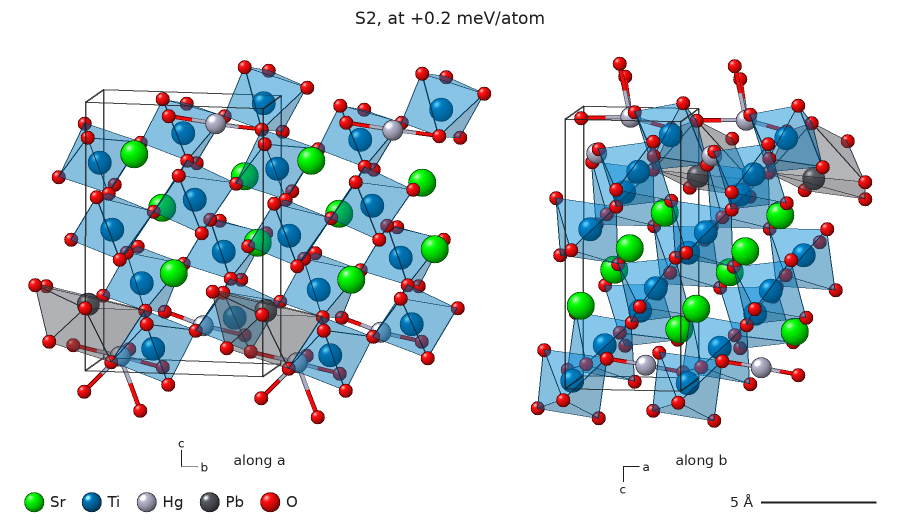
S2, at +0.2 meV/atom, seen along a (left) and along b (right), with its conventional cell outlined. Polyhedra are drawn round Ti and Pb, and the bonds of Sr are left out.

S3, with 45 atoms in the cell that was calculated:
P1; a 5.449, b 9.498, c 11.668, α 113.5, β 90.0, γ 106.6
Sr 0.001 0.999 0.159
Sr 0.661 0.324 0.611
Sr 0.997 0.993 0.826
Sr 0.667 0.330 0.941
Sr 0.332 0.666 0.046
Ti 0.496 0.993 0.990
Ti 0.166 0.326 0.105
Ti 0.814 0.658 0.218
Ti 0.498 0.985 0.326
Ti 0.160 0.319 0.435
Ti 0.816 0.656 0.543
Ti 0.500 0.990 0.655
Ti 0.160 0.323 0.771
Ti 0.833 0.660 0.880
Hg 0.661 0.325 0.270
Hg 0.316 0.651 0.379
Hg 0.994 0.985 0.493
Pb 0.319 0.649 0.709
O 0.162 0.844 0.953
O 0.359 0.181 0.054
O 0.471 0.996 0.172
O 0.850 0.155 0.054
O 0.936 0.471 0.183
O 0.233 0.320 0.278
O 0.468 0.528 0.169
O 0.727 0.863 0.277
O 0.762 0.675 0.394
O 0.203 0.800 0.287
O 0.264 0.132 0.404
O 0.582 0.018 0.506
O 0.805 0.208 0.382
O 0.067 0.537 0.492
O 0.143 0.346 0.614
O 0.529 0.480 0.508
O 0.637 0.823 0.623
O 0.865 0.673 0.722
O 0.148 0.865 0.600
O 0.354 0.183 0.727
O 0.490 0.003 0.834
O 0.841 0.168 0.736
O 0.001 0.504 0.840
O 0.165 0.344 0.952
O 0.506 0.505 0.835
O 0.664 0.833 0.951
O 0.852 0.663 0.062
Sr has 10 to 12 O at 2.47–3.01 Å (uncounted ones from 2.99); Ti has 6 O at 1.84–2.14 Å; Hg has 4 or 5 O at 2.25–2.63 Å (uncounted ones from 2.70); Pb has 11 O at 2.51–2.99 Å.
Volume 11.69 Å³/atom. Energy +0.6 meV/atom.
By those neighbours, the Sr polyhedra share corners and faces with one another and form a three-dimensional network; the Ti polyhedra share corners with one another and form a three-dimensional network; the Hg polyhedra share corners with one another and form isolated groups; the Pb polyhedra share corners with one another and form chains. All the bonds between cations and anions together form a three-dimensional network.

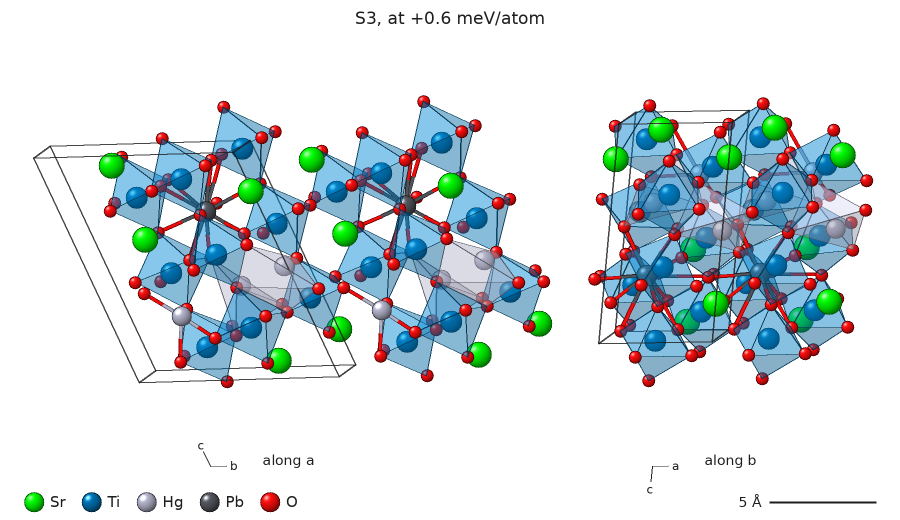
S3, at +0.6 meV/atom, seen along a (left) and along b (right), with its conventional cell outlined. Polyhedra are drawn round Ti and Hg where four to nine neighbours enclose it, and the bonds of Sr are left out.

S4, with 45 atoms in the cell that was calculated:
P1; a 5.450, b 9.495, c 11.666, α 66.4, β 90.0, γ 73.5
Sr 0.829 0.839 0.053
Sr 0.496 0.502 0.160
Sr 0.833 0.833 0.380
Sr 0.498 0.499 0.492
Sr 0.162 0.176 0.942
Ti 0.998 0.502 0.326
Ti 0.661 0.169 0.439
Ti 0.341 0.842 0.551
Ti 0.985 0.514 0.659
Ti 0.659 0.178 0.769
Ti 0.338 0.844 0.876
Ti 0.986 0.511 0.987
Ti 0.663 0.172 0.102
Ti 0.327 0.835 0.213
Hg 0.165 0.173 0.604
Hg 0.835 0.847 0.714
Hg 0.488 0.515 0.825
Pb 0.153 0.175 0.264
O 0.975 0.963 0.825
O 0.177 0.661 0.282
O 0.312 0.824 0.056
O 0.689 0.677 0.957
O 0.817 0.342 0.391
O 0.013 0.503 0.165
O 0.331 0.317 0.060
O 0.564 0.971 0.504
O 0.688 0.154 0.286
O 0.007 0.996 0.170
O 0.102 0.698 0.621
O 0.315 0.832 0.397
O 0.672 0.667 0.280
O 0.902 0.292 0.714
O 0.026 0.505 0.504
O 0.335 0.326 0.383
O 0.457 0.017 0.844
O 0.583 0.180 0.612
O 0.034 0.024 0.522
O 0.217 0.634 0.933
O 0.419 0.822 0.728
O 0.640 0.637 0.609
O 0.832 0.330 0.070
O 0.934 0.482 0.839
O 0.369 0.366 0.738
O 0.512 0.990 0.165
O 0.705 0.154 0.947
Sr has 10 to 12 O at 2.48–2.98 Å (uncounted ones from 2.98); Ti has 6 O at 1.83–2.13 Å; Hg has 3 or 5 O at 2.25–2.65 Å (uncounted ones from 2.71); Pb has 11 O at 2.49–2.94 Å.
Volume 11.69 Å³/atom. Energy +0.8 meV/atom.
By those neighbours, the Sr polyhedra share corners and faces with one another and form a three-dimensional network; the Ti polyhedra share corners with one another and form a three-dimensional network; the Hg polyhedra share corners with one another and form isolated groups; the Pb polyhedra share corners with one another and form chains. All the bonds between cations and anions together form a three-dimensional network.

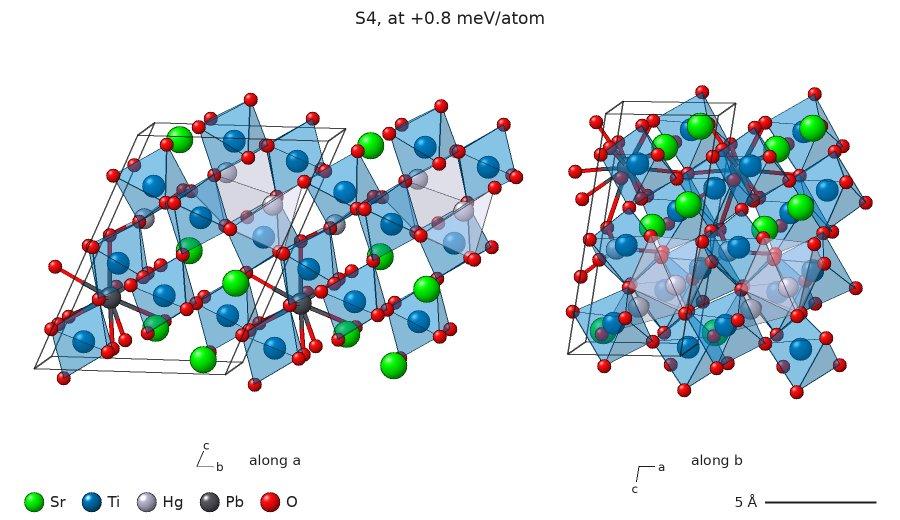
S4, at +0.8 meV/atom, seen along a (left) and along b (right), with its conventional cell outlined. Polyhedra are drawn round Ti and Hg where four to nine neighbours enclose it, and the bonds of Sr are left out.

S5, with 45 atoms in the cell that was calculated:
P1; a 5.462, b 8.628, c 11.734, α 89.2, β 89.7, γ 72.0
Sr 0.361 0.407 0.608
Sr 0.912 0.297 0.830
Sr 0.137 0.857 0.722
Sr 0.680 0.749 0.944
Sr 0.581 0.968 0.501
Ti 0.970 0.186 0.556
Ti 0.523 0.080 0.782
Ti 0.066 0.974 0.003
Ti 0.291 0.523 0.891
Ti 0.867 0.419 0.110
Ti 0.419 0.301 0.333
Ti 0.625 0.862 0.225
Ti 0.199 0.746 0.446
Ti 0.749 0.634 0.670
Hg 0.251 0.635 0.165
Hg 0.471 0.200 0.061
Hg 0.027 0.075 0.274
Pb 0.808 0.518 0.394
O 0.822 0.026 0.875
O 0.180 0.739 0.934
O 0.771 0.951 0.087
O 0.309 0.863 0.120
O 0.747 0.634 0.155
O 0.464 0.793 0.345
O 0.927 0.839 0.310
O 0.320 0.525 0.382
O 0.941 0.695 0.532
O 0.195 0.401 0.193
O 0.447 0.086 0.264
O 0.181 0.257 0.434
O 0.679 0.233 0.440
O 0.089 0.967 0.494
O 0.747 0.133 0.658
O 0.247 0.133 0.659
O 0.647 0.853 0.714
O 0.320 0.004 0.883
O 0.440 0.688 0.563
O 0.848 0.413 0.600
O 0.556 0.571 0.785
O 0.054 0.577 0.755
O 0.408 0.297 0.822
O 0.029 0.474 0.972
O 0.566 0.435 0.005
O 0.046 0.180 0.049
O 0.728 0.314 0.226
Sr has 11 or 12 O at 2.50–3.04 Å (uncounted ones from 3.08); Ti has 6 O at 1.84–2.16 Å; Hg has 2 to 5 O at 2.15–2.70 Å (uncounted ones from 2.69); Pb has 10 O at 2.49–2.95 Å.
Volume 11.68 Å³/atom. Energy +0.9 meV/atom.
By those neighbours, the Sr polyhedra share corners and faces with one another and form sheets; the Ti polyhedra share corners with one another and form a three-dimensional network; the Hg polyhedra share corners with one another and form chains; the Pb polyhedra share corners with one another and form chains. All the bonds between cations and anions together form a three-dimensional network.

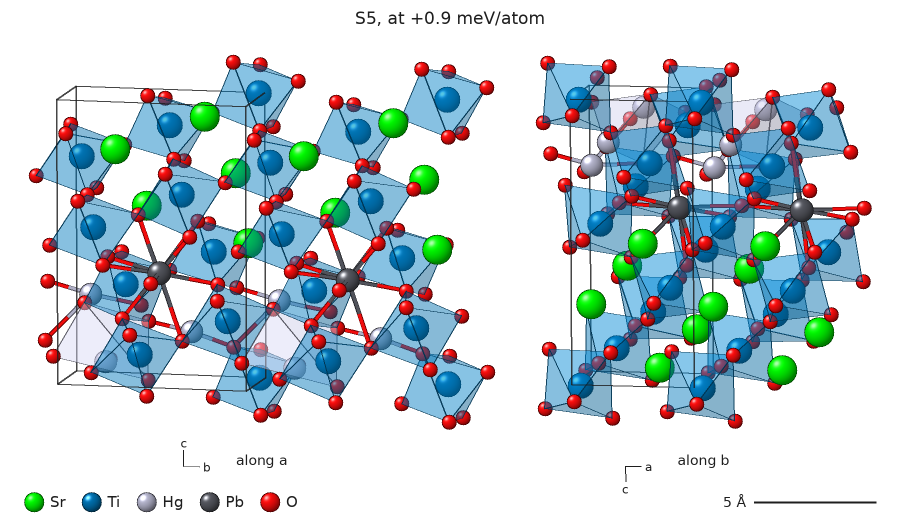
S5, at +0.9 meV/atom, seen along a (left) and along b (right), with its conventional cell outlined. Polyhedra are drawn round Ti and Hg where four to nine neighbours enclose it, and the bonds of Sr are left out.

S6, with 45 atoms in the cell that was calculated:
P1; a 5.452, b 9.495, c 11.659, α 66.5, β 90.0, γ 73.5
Sr 0.655 0.165 0.944
Sr 0.982 0.502 0.835
Sr 0.648 0.172 0.615
Sr 0.983 0.507 0.505
Sr 0.319 0.831 0.053
Ti 0.483 0.506 0.665
Ti 0.806 0.840 0.550
Ti 0.157 0.177 0.437
Ti 0.481 0.510 0.332
Ti 0.807 0.846 0.221
Ti 0.163 0.174 0.114
Ti 0.481 0.504 0.000
Ti 0.815 0.836 0.888
Ti 0.146 0.170 0.777
Hg 0.309 0.847 0.386
Hg 0.656 0.179 0.275
Hg 0.986 0.507 0.165
Pb 0.301 0.845 0.712
O 0.135 0.171 0.956
O 0.828 0.327 0.732
O 0.922 0.031 0.182
O 0.385 0.303 0.067
O 0.151 0.647 0.621
O 0.507 0.481 0.849
O 0.640 0.673 0.954
O 0.514 0.011 0.517
O 0.839 0.835 0.727
O 0.000 0.992 0.847
O 0.796 0.294 0.387
O 0.133 0.156 0.617
O 0.329 0.323 0.728
O 0.192 0.699 0.299
O 0.526 0.485 0.510
O 0.654 0.662 0.630
O 0.462 0.968 0.170
O 0.757 0.815 0.400
O 0.044 0.964 0.497
O 0.860 0.358 0.079
O 0.238 0.153 0.290
O 0.275 0.350 0.405
O 0.149 0.650 0.949
O 0.409 0.511 0.174
O 0.726 0.623 0.277
O 0.497 0.000 0.845
O 0.850 0.835 0.066
Sr has 10 to 12 O at 2.48–3.04 Å (uncounted ones from 3.00); Ti has 6 O at 1.83–2.13 Å; Hg has 4 or 5 O at 2.25–2.70 Å (uncounted ones from 2.71); Pb has 12 O at 2.52–3.02 Å.
Volume 11.69 Å³/atom. Energy +0.9 meV/atom.
By those neighbours, the Sr polyhedra share corners and faces with one another and form a three-dimensional network; the Ti polyhedra share corners with one another and form a three-dimensional network; the Hg polyhedra share corners with one another and form isolated groups; the Pb polyhedra share corners with one another and form chains. All the bonds between cations and anions together form a three-dimensional network.

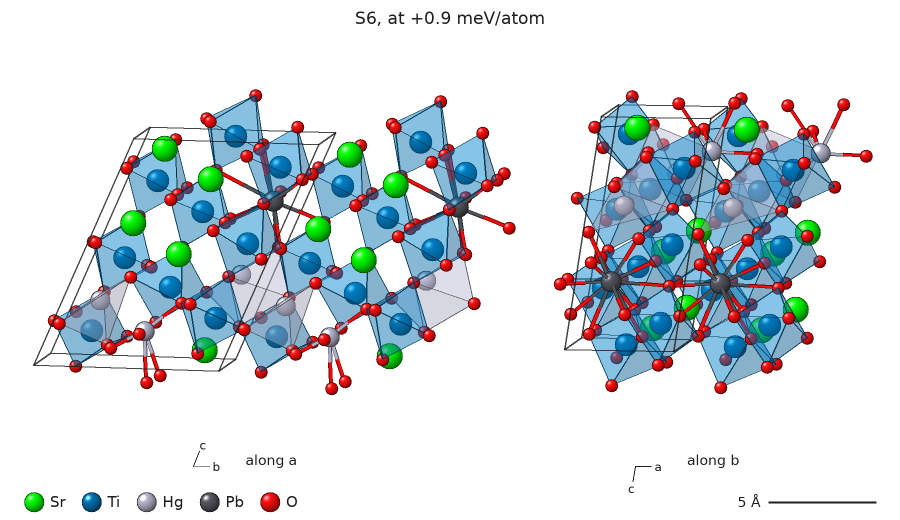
S6, at +0.9 meV/atom, seen along a (left) and along b (right), with its conventional cell outlined. Polyhedra are drawn round Ti and Hg where four to nine neighbours enclose it, and the bonds of Sr are left out.

S7, with 45 atoms in the cell that was calculated:
P1; a 5.463, b 9.575, c 11.558, α 66.3, β 76.8, γ 73.5
Sr 0.671 0.441 0.729
Sr 0.335 0.216 0.617
Sr 0.003 0.996 0.506
Sr 0.997 0.330 0.165
Sr 0.661 0.106 0.058
Ti 0.503 0.826 0.673
Ti 0.162 0.603 0.557
Ti 0.838 0.379 0.445
Ti 0.497 0.157 0.339
Ti 0.150 0.938 0.234
Ti 0.823 0.714 0.122
Ti 0.492 0.490 0.002
Ti 0.173 0.265 0.893
Ti 0.821 0.047 0.784
Hg 0.999 0.664 0.835
Hg 0.659 0.767 0.393
Hg 0.332 0.547 0.281
Pb 0.319 0.872 0.952
O 0.055 0.823 0.155
O 0.168 0.948 0.712
O 0.806 0.901 0.951
O 0.586 0.627 0.083
O 0.889 0.721 0.651
O 0.499 0.670 0.832
O 0.357 0.380 0.943
O 0.466 0.506 0.462
O 0.199 0.439 0.709
O 0.996 0.175 0.831
O 0.190 0.278 0.408
O 0.820 0.238 0.610
O 0.655 0.964 0.715
O 0.820 0.067 0.255
O 0.533 0.996 0.495
O 0.411 0.716 0.588
O 0.535 0.834 0.203
O 0.100 0.799 0.398
O 0.934 0.527 0.509
O 0.110 0.618 0.016
O 0.910 0.543 0.265
O 0.714 0.267 0.381
O 0.838 0.397 0.949
O 0.474 0.346 0.167
O 0.295 0.073 0.283
O 0.504 0.175 0.830
O 0.185 0.109 0.053
Sr has 11 or 12 O at 2.48–3.04 Å (uncounted ones from 3.13); Ti has 6 O at 1.84–2.13 Å; Hg has 2 to 6 O at 2.15–2.65 Å (uncounted ones from 2.66); Pb has 8 O at 2.40–2.83 Å (uncounted ones from 2.89).
Volume 11.70 Å³/atom. Energy +1.0 meV/atom.
By those neighbours, the Sr polyhedra share corners and faces with one another and form a three-dimensional network; the Ti polyhedra share corners with one another and form a three-dimensional network; no two Hg share an anion; the Pb polyhedra share corners with one another and form chains. All the bonds between cations and anions together form a three-dimensional network.

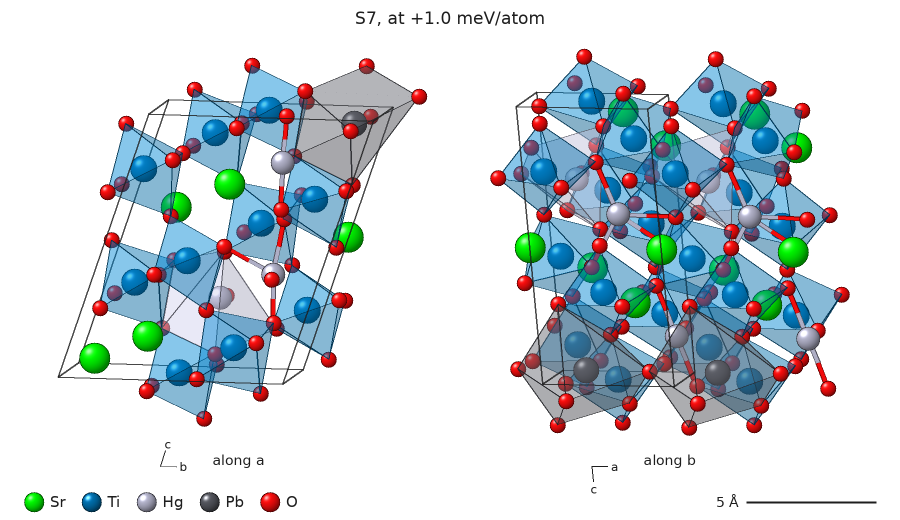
S7, at +1.0 meV/atom, seen along a (left) and along b (right), with its conventional cell outlined. Polyhedra are drawn round Ti, Hg and Pb where four to nine neighbours enclose it, and the bonds of Sr are left out.

S8, with 45 atoms in the cell that was calculated:
P1; a 5.463, b 8.630, c 11.734, α 89.2, β 89.8, γ 72.0
Sr 0.468 0.102 0.777
Sr 0.137 0.771 0.449
Sr 0.687 0.663 0.671
Sr 0.242 0.553 0.891
Sr 0.910 0.214 0.556
Ti 0.427 0.209 0.051
Ti 0.983 0.097 0.276
Ti 0.523 0.990 0.497
Ti 0.080 0.882 0.722
Ti 0.633 0.768 0.944
Ti 0.186 0.654 0.169
Ti 0.759 0.547 0.389
Ti 0.301 0.437 0.609
Ti 0.852 0.325 0.831
Hg 0.023 0.997 0.003
Hg 0.581 0.871 0.217
Hg 0.800 0.437 0.114
Pb 0.374 0.315 0.330
O 0.958 0.102 0.785
O 0.870 0.811 0.845
O 0.740 0.209 0.157
O 0.598 0.986 0.013
O 0.315 0.755 0.048
O 0.222 0.042 0.404
O 0.004 0.892 0.227
O 0.009 0.601 0.303
O 0.799 0.940 0.619
O 0.639 0.774 0.456
O 0.494 0.502 0.496
O 0.372 0.833 0.836
O 0.194 0.660 0.676
O 0.104 0.377 0.746
O 0.854 0.670 0.083
O 0.731 0.545 0.897
O 0.579 0.280 0.932
O 0.477 0.640 0.272
O 0.301 0.442 0.115
O 0.279 0.121 0.191
O 0.993 0.495 0.523
O 0.868 0.332 0.344
O 0.724 0.067 0.393
O 0.604 0.385 0.716
O 0.400 0.218 0.566
O 0.299 0.939 0.620
O 0.119 0.234 0.968
Sr has 10 or 12 O at 2.51–3.02 Å (uncounted ones from 3.05); Ti has 6 O at 1.82–2.15 Å; Hg has 2 or 5 O at 2.15–2.71 Å (uncounted ones from 2.69); Pb has 10 O at 2.49–2.87 Å.
Volume 11.69 Å³/atom. Energy +1.1 meV/atom.
By those neighbours, the Sr polyhedra share corners and faces with one another and form sheets; the Ti polyhedra share corners with one another and form a three-dimensional network; the Hg polyhedra share corners with one another and form chains; the Pb polyhedra share corners with one another and form chains. All the bonds between cations and anions together form a three-dimensional network.

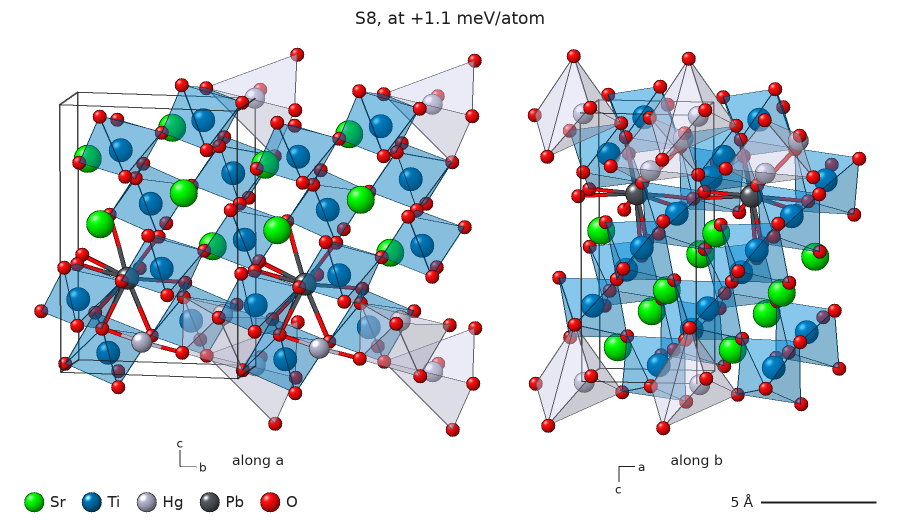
S8, at +1.1 meV/atom, seen along a (left) and along b (right), with its conventional cell outlined. Polyhedra are drawn round Ti and Hg where four to nine neighbours enclose it, and the bonds of Sr are left out.

S9, with 45 atoms in the cell that was calculated:
P1; a 5.450, b 9.501, c 11.654, α 66.5, β 90.0, γ 73.3
Sr 0.823 0.838 0.055
Sr 0.492 0.502 0.162
Sr 0.160 0.165 0.277
Sr 0.493 0.499 0.494
Sr 0.158 0.174 0.945
Ti 0.995 0.501 0.327
Ti 0.656 0.170 0.442
Ti 0.338 0.838 0.556
Ti 0.981 0.511 0.662
Ti 0.655 0.176 0.773
Ti 0.332 0.842 0.879
Ti 0.983 0.508 0.990
Ti 0.658 0.175 0.104
Ti 0.322 0.835 0.216
Hg 0.161 0.171 0.607
Hg 0.830 0.844 0.717
Hg 0.484 0.513 0.828
Pb 0.826 0.839 0.379
O 0.969 0.961 0.827
O 0.180 0.653 0.286
O 0.305 0.823 0.058
O 0.684 0.675 0.960
O 0.803 0.342 0.388
O 0.009 0.499 0.168
O 0.326 0.315 0.063
O 0.551 0.972 0.505
O 0.677 0.151 0.288
O 0.998 0.992 0.173
O 0.098 0.695 0.627
O 0.306 0.835 0.397
O 0.667 0.665 0.280
O 0.898 0.289 0.718
O 0.023 0.496 0.509
O 0.321 0.317 0.386
O 0.450 0.016 0.846
O 0.581 0.178 0.613
O 0.030 0.026 0.520
O 0.212 0.632 0.935
O 0.414 0.821 0.730
O 0.632 0.633 0.613
O 0.827 0.328 0.072
O 0.930 0.479 0.842
O 0.363 0.364 0.740
O 0.497 0.991 0.167
O 0.700 0.151 0.950
Sr has 10 to 12 O at 2.47–2.98 Å (uncounted ones from 3.00); Ti has 6 O at 1.83–2.13 Å; Hg has 4 or 5 O at 2.25–2.69 Å (uncounted ones from 2.71); Pb has 10 O at 2.53–2.85 Å.
Volume 11.68 Å³/atom. Energy +1.1 meV/atom.
By those neighbours, the Sr polyhedra share corners and faces with one another and form a three-dimensional network; the Ti polyhedra share corners with one another and form a three-dimensional network; the Hg polyhedra share corners with one another and form isolated groups; the Pb polyhedra share corners with one another and form chains. All the bonds between cations and anions together form a three-dimensional network.

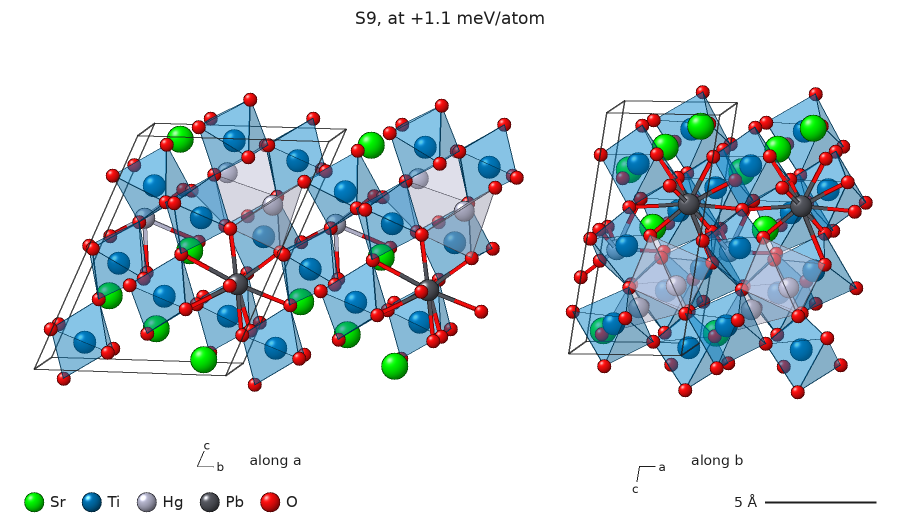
S9, at +1.1 meV/atom, seen along a (left) and along b (right), with its conventional cell outlined. Polyhedra are drawn round Ti and Hg where four to nine neighbours enclose it, and the bonds of Sr are left out.

S10, with 45 atoms in the cell that was calculated:
P1; a 5.487, b 8.632, c 11.718, α 89.1, β 89.7, γ 71.5
Sr 0.046 0.990 0.010
Sr 0.699 0.661 0.671
Sr 0.258 0.543 0.894
Sr 0.801 0.445 0.118
Sr 0.920 0.210 0.568
Ti 0.437 0.215 0.073
Ti 0.965 0.106 0.291
Ti 0.520 0.995 0.509
Ti 0.098 0.877 0.732
Ti 0.652 0.769 0.953
Ti 0.186 0.667 0.176
Ti 0.742 0.560 0.397
Ti 0.314 0.436 0.619
Ti 0.869 0.324 0.845
Hg 0.577 0.882 0.229
Hg 0.135 0.772 0.452
Hg 0.356 0.332 0.344
Pb 0.498 0.098 0.796
O 0.950 0.104 0.784
O 0.830 0.826 0.822
O 0.746 0.173 0.157
O 0.543 0.991 0.997
O 0.433 0.703 0.068
O 0.183 0.009 0.416
O 0.079 0.878 0.222
O 0.058 0.543 0.485
O 0.808 0.947 0.599
O 0.611 0.774 0.450
O 0.438 0.566 0.293
O 0.332 0.821 0.850
O 0.207 0.662 0.673
O 0.064 0.391 0.717
O 0.945 0.709 0.041
O 0.744 0.548 0.889
O 0.619 0.280 0.946
O 0.871 0.647 0.258
O 0.280 0.425 0.121
O 0.280 0.110 0.187
O 0.592 0.477 0.513
O 0.934 0.324 0.334
O 0.677 0.084 0.375
O 0.571 0.379 0.724
O 0.378 0.228 0.545
O 0.323 0.945 0.632
O 0.124 0.266 0.955
Sr has 11 or 12 O at 2.50–3.07 Å; Ti has 6 O at 1.81–2.18 Å; Hg has 2 or 6 O at 2.17–2.72 Å (uncounted ones from 2.61); Pb has 9 O at 2.49–2.92 Å (uncounted ones from 2.99).
Volume 11.70 Å³/atom. Energy +1.2 meV/atom.
By those neighbours, the Sr polyhedra share corners and faces with one another and form a three-dimensional network; the Ti polyhedra share corners with one another and form a three-dimensional network; the Hg polyhedra share corners with one another and form isolated groups; no two Pb share an anion. All the bonds between cations and anions together form a three-dimensional network.

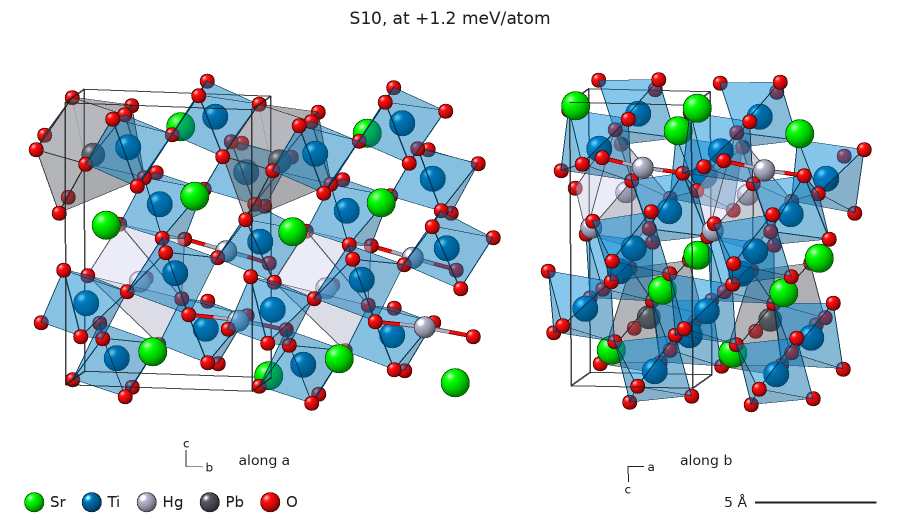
S10, at +1.2 meV/atom, seen along a (left) and along b (right), with its conventional cell outlined. Polyhedra are drawn round Ti, Hg and Pb where four to nine neighbours enclose it, and the bonds of Sr are left out.

S11, with 45 atoms in the cell that was calculated:
P1; a 5.469, b 9.578, c 11.564, α 106.0, β 103.3, γ 106.5
Sr 0.200 0.079 0.947
Sr 0.641 0.858 0.064
Sr 0.541 0.411 0.275
Sr 0.985 0.188 0.390
Sr 0.760 0.304 0.839
Ti 0.087 0.130 0.668
Ti 0.519 0.909 0.776
Ti 0.968 0.687 0.887
Ti 0.415 0.465 0.003
Ti 0.873 0.240 0.112
Ti 0.303 0.020 0.222
Ti 0.759 0.797 0.333
Ti 0.196 0.574 0.450
Ti 0.653 0.351 0.561
Hg 0.096 0.637 0.170
Hg 0.857 0.739 0.613
Hg 0.311 0.520 0.725
Pb 0.412 0.959 0.500
O 0.252 0.320 0.837
O 0.324 0.043 0.750
O 0.602 0.141 0.170
O 0.728 0.079 0.951
O 0.797 0.807 0.801
O 0.037 0.933 0.281
O 0.135 0.874 0.052
O 0.162 0.591 0.989
O 0.559 0.686 0.414
O 0.605 0.643 0.171
O 0.665 0.368 0.055
O 0.909 0.256 0.598
O 0.064 0.410 0.294
O 0.107 0.146 0.173
O 0.404 0.480 0.541
O 0.892 0.501 0.495
O 0.544 0.917 0.283
O 0.810 0.047 0.723
O 0.970 0.969 0.506
O 0.044 0.695 0.353
O 0.310 0.800 0.850
O 0.327 0.772 0.605
O 0.888 0.519 0.739
O 0.648 0.600 0.923
O 0.416 0.245 0.625
O 0.490 0.212 0.392
O 0.169 0.353 0.061
Sr has 11 or 12 O at 2.48–3.04 Å (uncounted ones from 3.14); Ti has 6 O at 1.83–2.16 Å; Hg has 2 to 6 O at 2.15–2.67 Å (uncounted ones from 2.68); Pb has 7 O at 2.43–2.77 Å.
Volume 11.70 Å³/atom. Energy +1.2 meV/atom.
By those neighbours, the Sr polyhedra share corners and faces with one another and form a three-dimensional network; the Ti polyhedra share corners with one another and form a three-dimensional network; no two Hg share an anion; no two Pb share an anion. All the bonds between cations and anions together form a three-dimensional network.

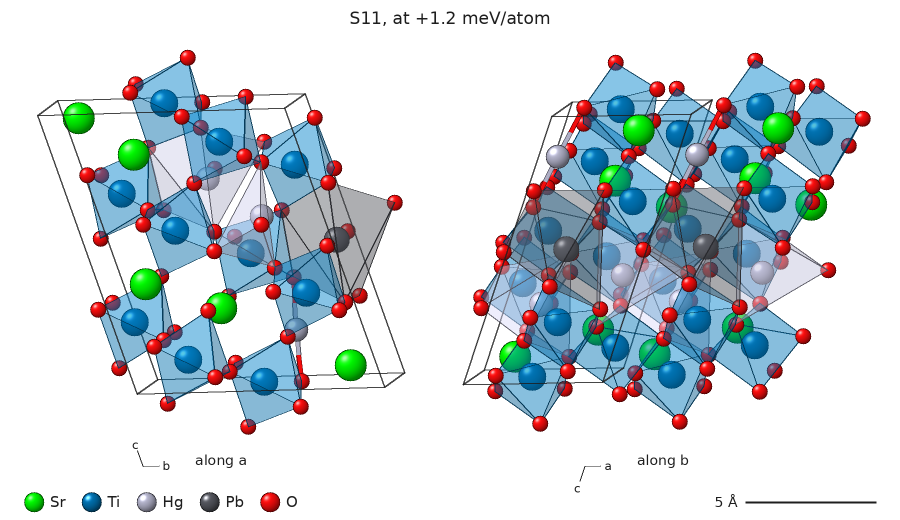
S11, at +1.2 meV/atom, seen along a (left) and along b (right), with its conventional cell outlined. Polyhedra are drawn round Ti, Hg and Pb where four to nine neighbours enclose it, and the bonds of Sr are left out.

S12, with 45 atoms in the cell that was calculated:
P1; a 5.468, b 9.577, c 11.563, α 66.2, β 76.8, γ 73.4
Sr 0.889 0.916 0.953
Sr 0.223 0.136 0.068
Sr 0.874 0.585 0.279
Sr 0.550 0.026 0.503
Sr 0.555 0.694 0.845
Ti 0.049 0.854 0.677
Ti 0.392 0.077 0.782
Ti 0.714 0.301 0.893
Ti 0.059 0.522 0.010
Ti 0.376 0.748 0.120
Ti 0.725 0.965 0.231
Ti 0.045 0.189 0.340
Ti 0.378 0.409 0.455
Ti 0.702 0.631 0.571
Hg 0.554 0.362 0.172
Hg 0.883 0.246 0.617
Hg 0.212 0.462 0.731
Pb 0.205 0.792 0.402
O 0.081 0.696 0.837
O 0.740 0.977 0.747
O 0.560 0.869 0.169
O 0.370 0.935 0.950
O 0.015 0.204 0.801
O 0.905 0.083 0.280
O 0.749 0.137 0.048
O 0.439 0.421 0.989
O 0.141 0.329 0.418
O 0.049 0.372 0.172
O 0.716 0.645 0.055
O 0.610 0.520 0.495
O 0.355 0.600 0.290
O 0.054 0.873 0.168
O 0.846 0.772 0.624
O 0.745 0.805 0.392
O 0.392 0.100 0.285
O 0.266 0.965 0.721
O 0.022 0.050 0.508
O 0.664 0.318 0.355
O 0.482 0.226 0.848
O 0.459 0.242 0.604
O 0.087 0.535 0.542
O 0.962 0.413 0.928
O 0.653 0.496 0.738
O 0.372 0.764 0.597
O 0.198 0.660 0.060
Sr has 11 or 12 O at 2.48–3.06 Å (uncounted ones from 3.13); Ti has 6 O at 1.83–2.14 Å; Hg has 2 to 6 O at 2.16–2.64 Å (uncounted ones from 2.62); Pb has 10 O at 2.50–2.96 Å (uncounted ones from 3.01).
Volume 11.70 Å³/atom. Energy +1.3 meV/atom.
By those neighbours, the Sr polyhedra share corners and faces with one another and form a three-dimensional network; the Ti polyhedra share corners with one another and form a three-dimensional network; no two Hg share an anion; the Pb polyhedra share corners with one another and form chains. All the bonds between cations and anions together form a three-dimensional network.

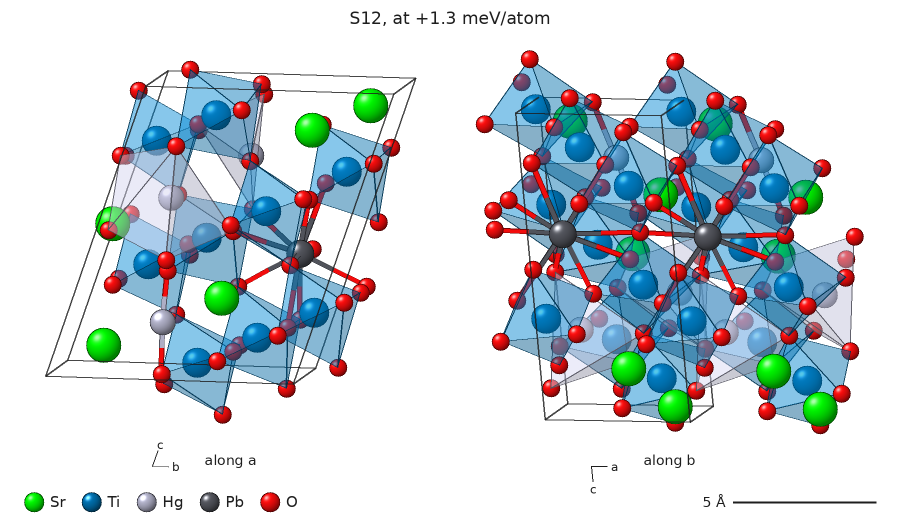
S12, at +1.3 meV/atom, seen along a (left) and along b (right), with its conventional cell outlined. Polyhedra are drawn round Ti and Hg where four to nine neighbours enclose it, and the bonds of Sr are left out.

S13, with 45 atoms in the cell that was calculated:
P1; a 5.482, b 8.627, c 11.712, α 89.1, β 89.8, γ 71.5
Sr 0.812 0.524 0.383
Sr 0.367 0.409 0.606
Sr 0.910 0.310 0.829
Sr 0.152 0.855 0.721
Sr 0.586 0.970 0.500
Ti 0.975 0.190 0.557
Ti 0.544 0.079 0.783
Ti 0.073 0.971 0.001
Ti 0.296 0.532 0.887
Ti 0.854 0.422 0.108
Ti 0.427 0.302 0.330
Ti 0.634 0.855 0.220
Ti 0.205 0.743 0.445
Ti 0.760 0.638 0.664
Hg 0.687 0.746 0.941
Hg 0.246 0.634 0.163
Hg 0.467 0.195 0.056
Pb 0.040 0.070 0.280
O 0.855 0.037 0.869
O 0.187 0.743 0.934
O 0.785 0.948 0.086
O 0.296 0.871 0.127
O 0.727 0.638 0.163
O 0.441 0.808 0.345
O 0.921 0.809 0.313
O 0.319 0.525 0.385
O 0.944 0.691 0.534
O 0.169 0.406 0.197
O 0.489 0.089 0.261
O 0.183 0.252 0.433
O 0.682 0.240 0.438
O 0.073 0.968 0.496
O 0.732 0.142 0.658
O 0.241 0.127 0.665
O 0.654 0.855 0.709
O 0.388 0.974 0.898
O 0.445 0.688 0.562
O 0.855 0.411 0.601
O 0.542 0.567 0.780
O 0.055 0.573 0.753
O 0.390 0.290 0.832
O 0.980 0.511 0.970
O 0.548 0.429 0.005
O 0.045 0.190 0.044
O 0.696 0.346 0.225
Sr has 11 or 12 O at 2.51–3.04 Å; Ti has 6 O at 1.82–2.14 Å; Hg has 2 or 5 O at 2.18–2.63 Å (uncounted ones from 2.63); Pb has 10 O at 2.53–2.98 Å (uncounted ones from 3.04).
Volume 11.67 Å³/atom. Energy +1.4 meV/atom.
By those neighbours, the Sr polyhedra share corners and faces with one another and form sheets; the Ti polyhedra share corners with one another and form a three-dimensional network; the Hg polyhedra share corners with one another and form isolated groups; the Pb polyhedra share corners with one another and form chains. All the bonds between cations and anions together form a three-dimensional network.

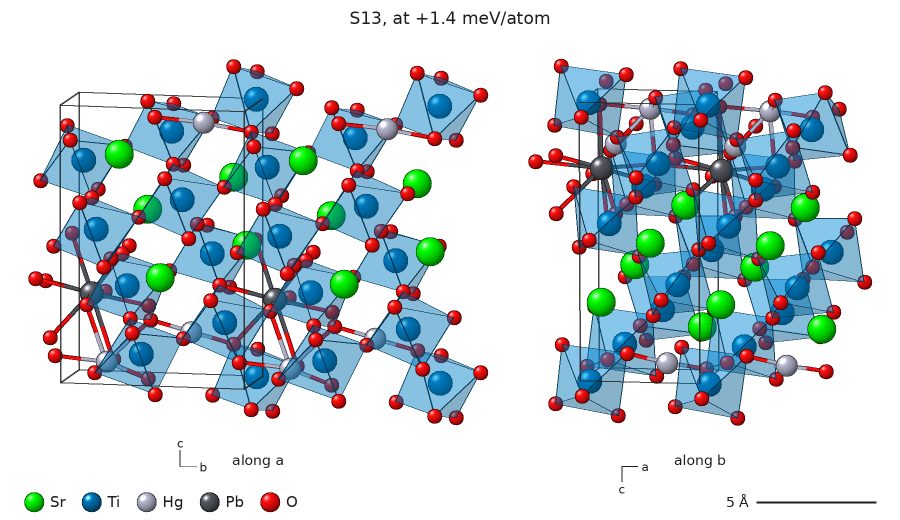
S13, at +1.4 meV/atom, seen along a (left) and along b (right), with its conventional cell outlined. Polyhedra are drawn round Ti, and the bonds of Sr are left out.

S14, with 45 atoms in the cell that was calculated:
P1; a 5.452, b 9.473, c 11.706, α 66.4, β 90.0, γ 73.4
Sr 0.664 0.171 0.938
Sr 0.000 0.509 0.826
Sr 0.336 0.843 0.717
Sr 0.670 0.178 0.610
Sr 0.002 0.511 0.497
Ti 0.505 0.507 0.663
Ti 0.835 0.841 0.550
Ti 0.186 0.169 0.438
Ti 0.501 0.504 0.330
Ti 0.830 0.836 0.222
Ti 0.161 0.167 0.107
Ti 0.499 0.504 0.995
Ti 0.844 0.836 0.888
Ti 0.168 0.171 0.778
Hg 0.336 0.842 0.385
Hg 0.674 0.167 0.276
Hg 0.338 0.827 0.058
Pb 0.004 0.499 0.162
O 0.923 0.049 0.162
O 0.837 0.358 0.706
O 0.135 0.192 0.929
O 0.238 0.175 0.259
O 0.146 0.668 0.597
O 0.507 0.517 0.819
O 0.651 0.695 0.928
O 0.528 0.045 0.488
O 0.832 0.854 0.703
O 0.989 0.021 0.811
O 0.800 0.317 0.359
O 0.146 0.185 0.590
O 0.341 0.344 0.711
O 0.188 0.714 0.288
O 0.532 0.494 0.489
O 0.634 0.696 0.595
O 0.462 0.982 0.131
O 0.753 0.856 0.372
O 0.352 0.339 0.036
O 0.840 0.364 0.042
O 0.062 0.986 0.479
O 0.270 0.379 0.368
O 0.158 0.678 0.916
O 0.450 0.547 0.144
O 0.731 0.649 0.272
O 0.498 0.019 0.822
O 0.895 0.847 0.047
Sr has 10 to 12 O at 2.50–3.00 Å; Ti has 6 O at 1.84–2.15 Å; Hg has 3 to 5 O at 2.21–2.59 Å (uncounted ones from 2.66); Pb has 10 O at 2.46–2.92 Å (uncounted ones from 2.97).
Volume 11.70 Å³/atom. Energy +1.4 meV/atom.
By those neighbours, the Sr polyhedra share corners and faces with one another and form sheets; the Ti polyhedra share corners with one another and form a three-dimensional network; the Hg polyhedra share corners with one another and form isolated groups; the Pb polyhedra share corners with one another and form chains. All the bonds between cations and anions together form a three-dimensional network.

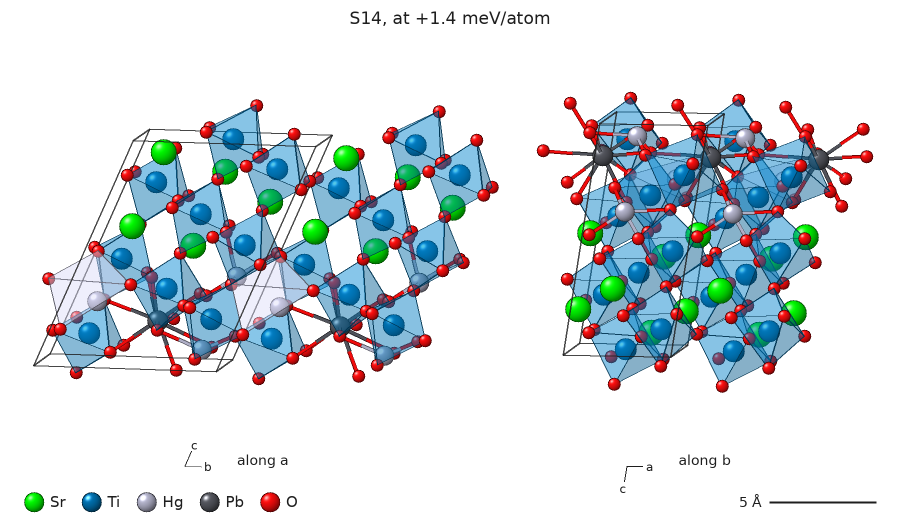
S14, at +1.4 meV/atom, seen along a (left) and along b (right), with its conventional cell outlined. Polyhedra are drawn round Ti and Hg where four to nine neighbours enclose it, and the bonds of Sr are left out.

S15, with 45 atoms in the cell that was calculated:
P1; a 5.455, b 9.487, c 11.668, α 66.4, β 89.9, γ 73.4
Sr 0.179 0.166 0.950
Sr 0.851 0.831 0.065
Sr 0.183 0.161 0.278
Sr 0.845 0.826 0.394
Sr 0.179 0.159 0.610
Ti 0.351 0.825 0.233
Ti 0.026 0.494 0.343
Ti 0.680 0.155 0.452
Ti 0.343 0.819 0.564
Ti 0.010 0.488 0.677
Ti 0.678 0.155 0.783
Ti 0.364 0.826 0.895
Ti 0.017 0.496 0.004
Ti 0.686 0.161 0.114
Hg 0.520 0.483 0.511
Hg 0.853 0.820 0.733
Hg 0.515 0.496 0.840
Pb 0.535 0.484 0.179
O 0.680 0.680 0.278
O 0.312 0.846 0.385
O 0.449 0.035 0.823
O 0.001 0.503 0.163
O 0.318 0.323 0.381
O 0.230 0.645 0.931
O 0.682 0.180 0.274
O 0.020 0.024 0.496
O 0.814 0.349 0.050
O 0.009 0.010 0.165
O 0.640 0.637 0.588
O 0.512 0.003 0.168
O 0.079 0.501 0.504
O 0.366 0.369 0.744
O 0.170 0.673 0.269
O 0.629 0.194 0.603
O 0.978 0.974 0.816
O 0.806 0.360 0.394
O 0.412 0.833 0.715
O 0.704 0.701 0.943
O 0.532 0.993 0.492
O 0.930 0.511 0.829
O 0.321 0.325 0.050
O 0.099 0.707 0.618
O 0.709 0.149 0.947
O 0.321 0.848 0.045
O 0.909 0.305 0.725
Sr has 10 to 12 O at 2.48–2.94 Å; Ti has 6 O at 1.82–2.13 Å; Hg has 4 or 5 O at 2.24–2.59 Å; Pb has 10 O at 2.51–2.96 Å (uncounted ones from 3.02).
Volume 11.70 Å³/atom. Energy +1.4 meV/atom.
By those neighbours, the Sr polyhedra share corners, edges and faces with one another and form a three-dimensional network; the Ti polyhedra share corners with one another and form a three-dimensional network; the Hg polyhedra share corners with one another and form isolated groups; the Pb polyhedra share corners with one another and form chains. All the bonds between cations and anions together form a three-dimensional network.

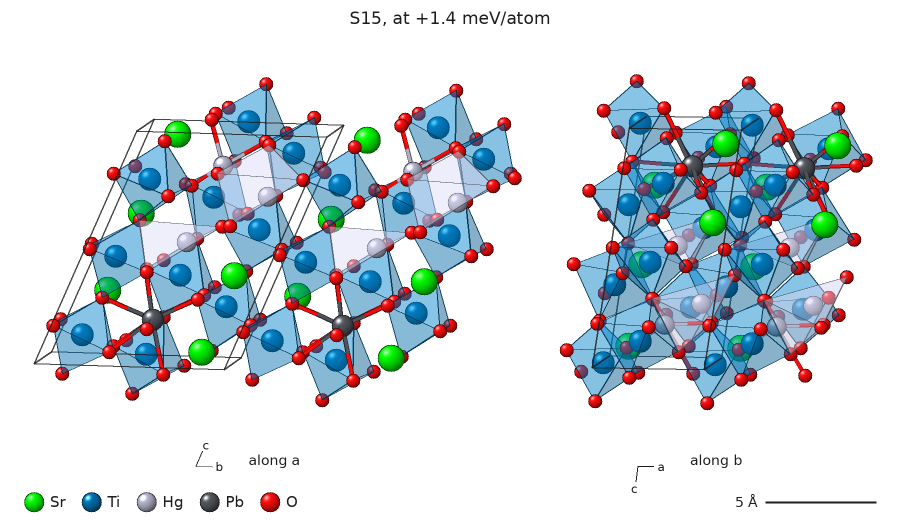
S15, at +1.4 meV/atom, seen along a (left) and along b (right), with its conventional cell outlined. Polyhedra are drawn round Ti and Hg where four to nine neighbours enclose it, and the bonds of Sr are left out.

S16, with 45 atoms in the cell that was calculated:
P1; a 5.452, b 9.480, c 11.697, α 66.4, β 89.9, γ 73.4
Sr 0.002 0.998 0.840
Sr 0.003 0.993 0.498
Sr 0.005 0.993 0.168
Sr 0.337 0.330 0.061
Sr 0.671 0.666 0.954
Ti 0.507 0.993 0.007
Ti 0.836 0.328 0.894
Ti 0.186 0.658 0.783
Ti 0.501 0.988 0.673
Ti 0.832 0.319 0.568
Ti 0.164 0.655 0.453
Ti 0.503 0.991 0.339
Ti 0.845 0.325 0.230
Ti 0.171 0.658 0.122
Hg 0.336 0.327 0.731
Hg 0.676 0.653 0.623
Hg 0.341 0.314 0.400
Pb 0.672 0.647 0.294
O 0.837 0.846 0.049
O 0.633 0.185 0.937
O 0.533 0.983 0.833
O 0.145 0.157 0.940
O 0.061 0.474 0.824
O 0.754 0.345 0.716
O 0.528 0.532 0.833
O 0.272 0.867 0.711
O 0.235 0.663 0.604
O 0.803 0.805 0.704
O 0.733 0.137 0.614
O 0.453 0.029 0.490
O 0.190 0.202 0.631
O 0.921 0.540 0.506
O 0.900 0.333 0.392
O 0.462 0.470 0.476
O 0.353 0.826 0.382
O 0.136 0.678 0.273
O 0.845 0.857 0.386
O 0.638 0.189 0.281
O 0.505 0.013 0.162
O 0.147 0.158 0.267
O 0.000 0.503 0.155
O 0.831 0.336 0.051
O 0.500 0.509 0.161
O 0.334 0.836 0.051
O 0.145 0.674 0.934
Sr has 10 to 12 O at 2.48–3.00 Å; Ti has 6 O at 1.83–2.14 Å; Hg has 4 or 5 O at 2.23–2.58 Å; Pb has 10 O at 2.49–2.96 Å (uncounted ones from 3.03).
Volume 11.70 Å³/atom. Energy +1.5 meV/atom.
By those neighbours, the Sr polyhedra share corners, edges and faces with one another and form a three-dimensional network; the Ti polyhedra share corners with one another and form a three-dimensional network; the Hg polyhedra share corners with one another and form isolated groups; the Pb polyhedra share corners with one another and form chains. All the bonds between cations and anions together form a three-dimensional network.

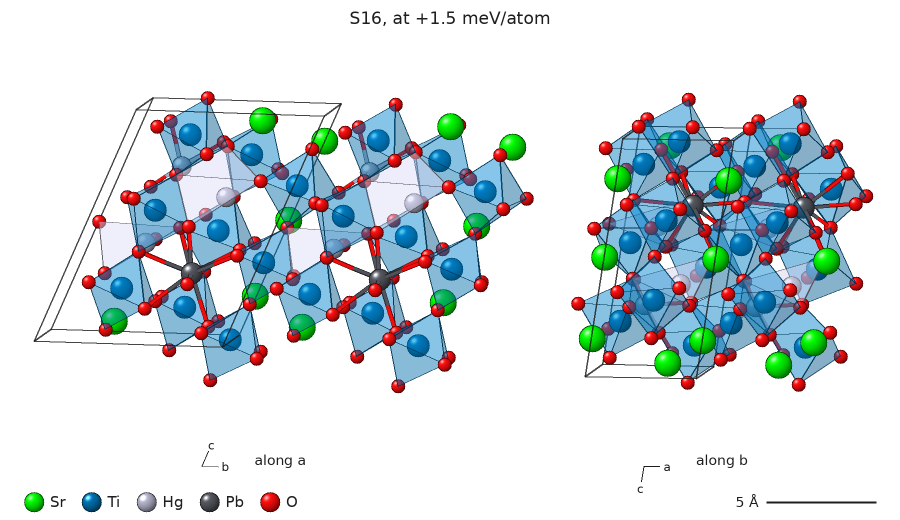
S16, at +1.5 meV/atom, seen along a (left) and along b (right), with its conventional cell outlined. Polyhedra are drawn round Ti and Hg where four to nine neighbours enclose it, and the bonds of Sr are left out.

S17, with 45 atoms in the cell that was calculated:
P1; a 5.451, b 9.482, c 11.683, α 113.6, β 90.0, γ 106.6
Sr 0.663 0.841 0.954
Sr 0.326 0.179 0.066
Sr 0.656 0.849 0.281
Sr 0.661 0.843 0.621
Sr 0.995 0.508 0.840
Ti 0.835 0.185 0.238
Ti 0.485 0.515 0.347
Ti 0.161 0.859 0.457
Ti 0.838 0.180 0.566
Ti 0.502 0.514 0.677
Ti 0.174 0.846 0.787
Ti 0.825 0.178 0.901
Ti 0.495 0.512 0.009
Ti 0.162 0.850 0.122
Hg 0.997 0.514 0.508
Hg 0.338 0.192 0.403
Hg 0.329 0.176 0.737
Pb 0.990 0.524 0.179
O 0.808 0.166 0.055
O 0.615 0.312 0.289
O 0.511 0.978 0.835
O 0.519 0.506 0.173
O 0.381 0.697 0.395
O 0.134 0.348 0.947
O 0.117 0.817 0.274
O 0.923 0.971 0.494
O 0.827 0.660 0.049
O 0.901 0.173 0.391
O 0.736 0.373 0.606
O 0.491 0.996 0.172
O 0.414 0.488 0.500
O 0.278 0.649 0.716
O 0.144 0.349 0.266
O 0.199 0.863 0.616
O 0.028 0.025 0.833
O 0.850 0.640 0.409
O 0.759 0.162 0.714
O 0.610 0.316 0.935
O 0.464 0.035 0.478
O 0.507 0.516 0.836
O 0.334 0.673 0.058
O 0.192 0.299 0.632
O 0.151 0.836 0.944
O 0.986 0.000 0.159
O 0.799 0.692 0.724
Sr has 11 or 12 O at 2.47–3.00 Å (uncounted ones from 3.03); Ti has 6 O at 1.84–2.15 Å; Hg has 4 or 5 O at 2.25–2.67 Å (uncounted ones from 2.75); Pb has 8 O at 2.42–2.88 Å (uncounted ones from 2.93).
Volume 11.68 Å³/atom. Energy +1.6 meV/atom.
By those neighbours, the Sr polyhedra share corners, edges and faces with one another and form a three-dimensional network; the Ti polyhedra share corners with one another and form a three-dimensional network; the Hg polyhedra share corners with one another and form isolated groups; no two Pb share an anion. All the bonds between cations and anions together form a three-dimensional network.

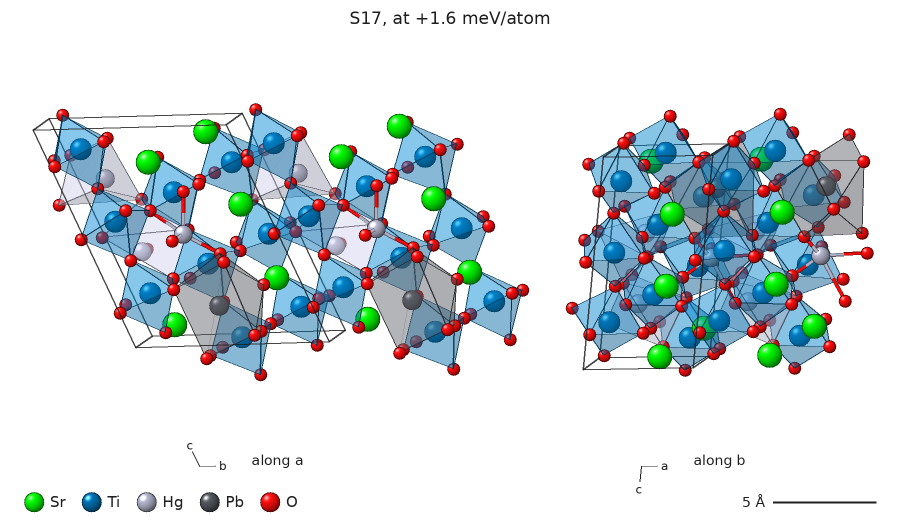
S17, at +1.6 meV/atom, seen along a (left) and along b (right), with its conventional cell outlined. Polyhedra are drawn round Ti, Hg and Pb where four to nine neighbours enclose it, and the bonds of Sr are left out.

S18, with 45 atoms in the cell that was calculated:
P1; a 5.455, b 9.475, c 11.700, α 66.4, β 89.9, γ 73.4
Sr 0.335 0.831 0.058
Sr 0.671 0.166 0.950
Sr 0.339 0.830 0.729
Sr 0.336 0.826 0.387
Sr 0.998 0.492 0.172
Ti 0.172 0.163 0.782
Ti 0.519 0.493 0.670
Ti 0.837 0.821 0.563
Ti 0.165 0.153 0.456
Ti 0.495 0.487 0.342
Ti 0.835 0.825 0.228
Ti 0.179 0.157 0.121
Ti 0.503 0.495 0.012
Ti 0.841 0.831 0.895
Hg 0.671 0.161 0.618
Hg 0.008 0.486 0.510
Hg 0.672 0.148 0.294
Pb 0.010 0.495 0.848
O 0.169 0.173 0.938
O 0.394 0.307 0.710
O 0.493 0.999 0.152
O 0.476 0.506 0.823
O 0.605 0.701 0.599
O 0.828 0.336 0.059
O 0.865 0.821 0.721
O 0.067 0.970 0.503
O 0.173 0.681 0.939
O 0.087 0.175 0.606
O 0.258 0.370 0.395
O 0.479 0.988 0.831
O 0.572 0.497 0.492
O 0.682 0.664 0.270
O 0.858 0.362 0.721
O 0.785 0.870 0.376
O 0.994 0.012 0.164
O 0.137 0.641 0.587
O 0.230 0.164 0.281
O 0.317 0.345 0.045
O 0.522 0.035 0.520
O 0.467 0.514 0.162
O 0.676 0.664 0.946
O 0.797 0.305 0.364
O 0.841 0.838 0.053
O 0.967 0.018 0.831
O 0.175 0.685 0.278
Sr has 11 or 12 O at 2.49–2.96 Å; Ti has 6 O at 1.83–2.17 Å; Hg has 3 to 5 O at 2.21–2.60 Å (uncounted ones from 2.66); Pb has 9 O at 2.48–2.90 Å (uncounted ones from 2.98).
Volume 11.70 Å³/atom. Energy +1.6 meV/atom.

S19, with 45 atoms in the cell that was calculated:
P1; a 5.454, b 9.471, c 11.688, α 113.7, β 90.1, γ 106.4
Sr 0.331 0.163 0.051
Sr 0.995 0.499 0.159
Sr 0.661 0.831 0.275
Sr 0.998 0.497 0.494
Sr 0.659 0.823 0.941
Ti 0.485 0.494 0.327
Ti 0.155 0.825 0.438
Ti 0.817 0.158 0.548
Ti 0.496 0.484 0.658
Ti 0.169 0.827 0.770
Ti 0.820 0.155 0.879
Ti 0.494 0.491 0.991
Ti 0.159 0.826 0.104
Ti 0.832 0.162 0.215
Hg 0.328 0.163 0.378
Hg 0.660 0.826 0.608
Hg 0.317 0.148 0.712
Pb 0.992 0.482 0.824
O 0.045 0.028 0.826
O 0.148 0.362 0.279
O 0.852 0.164 0.058
O 0.669 0.337 0.960
O 0.860 0.648 0.392
O 0.510 0.508 0.173
O 0.331 0.670 0.059
O 0.465 0.042 0.484
O 0.154 0.823 0.280
O 0.055 0.025 0.184
O 0.193 0.306 0.636
O 0.894 0.178 0.401
O 0.632 0.315 0.280
O 0.809 0.700 0.708
O 0.459 0.475 0.499
O 0.383 0.692 0.402
O 0.519 0.988 0.849
O 0.242 0.853 0.617
O 0.921 0.968 0.509
O 0.169 0.343 0.947
O 0.756 0.168 0.724
O 0.736 0.369 0.620
O 0.831 0.684 0.068
O 0.541 0.519 0.841
O 0.284 0.646 0.722
O 0.532 0.989 0.164
O 0.145 0.843 0.945
Sr has 10 to 12 O at 2.46–3.00 Å (uncounted ones from 2.96); Ti has 6 O at 1.84–2.13 Å; Hg has 4 or 5 O at 2.24–2.66 Å; Pb has 8 O at 2.42–2.89 Å (uncounted ones from 2.91).
Volume 11.69 Å³/atom. Energy +1.6 meV/atom.

S20, with 45 atoms in the cell that was calculated:
P1; a 5.482, b 8.635, c 11.717, α 89.1, β 89.9, γ 71.5
Sr 0.858 0.511 0.449
Sr 0.077 0.061 0.342
Sr 0.960 0.297 0.894
Sr 0.201 0.842 0.787
Sr 0.631 0.959 0.566
Ti 0.248 0.733 0.509
Ti 0.677 0.846 0.288
Ti 0.123 0.958 0.068
Ti 0.901 0.412 0.175
Ti 0.345 0.519 0.955
Ti 0.808 0.626 0.729
Ti 0.594 0.065 0.849
Ti 0.025 0.176 0.622
Ti 0.472 0.290 0.397
Hg 0.294 0.622 0.230
Hg 0.516 0.182 0.121
Hg 0.737 0.732 0.007
Pb 0.424 0.404 0.677
O 0.591 0.552 0.844
O 0.440 0.274 0.899
O 0.906 0.023 0.934
O 0.988 0.680 0.599
O 0.898 0.397 0.664
O 0.289 0.110 0.731
O 0.487 0.797 0.411
O 0.369 0.513 0.447
O 0.736 0.221 0.500
O 0.228 0.235 0.492
O 0.122 0.954 0.560
O 0.492 0.675 0.627
O 0.752 0.329 0.290
O 0.541 0.076 0.323
O 0.968 0.799 0.378
O 0.030 0.498 0.035
O 0.838 0.935 0.152
O 0.345 0.858 0.194
O 0.240 0.729 0.999
O 0.775 0.624 0.229
O 0.222 0.392 0.261
O 0.095 0.174 0.112
O 0.440 0.960 0.964
O 0.598 0.417 0.070
O 0.785 0.125 0.723
O 0.703 0.841 0.775
O 0.103 0.560 0.819
Sr has 11 or 12 O at 2.50–3.05 Å; Ti has 6 O at 1.81–2.13 Å; Hg has 2 or 6 O at 2.17–2.71 Å (uncounted ones from 2.63); Pb has 11 O at 2.49–2.92 Å (uncounted ones from 3.02).
Volume 11.69 Å³/atom. Energy +1.7 meV/atom.

S21, with 45 atoms in the cell that was calculated:
P1; a 5.469, b 9.589, c 11.557, α 106.1, β 103.3, γ 106.5
Sr 0.903 0.570 0.738
Sr 0.460 0.788 0.621
Sr 0.021 0.013 0.512
Sr 0.696 0.679 0.174
Sr 0.248 0.901 0.064
Ti 0.678 0.174 0.677
Ti 0.229 0.397 0.563
Ti 0.781 0.616 0.449
Ti 0.349 0.838 0.342
Ti 0.916 0.063 0.237
Ti 0.461 0.288 0.125
Ti 0.029 0.505 0.007
Ti 0.566 0.729 0.897
Ti 0.133 0.949 0.785
Hg 0.357 0.345 0.844
Hg 0.571 0.231 0.399
Hg 0.124 0.451 0.287
Pb 0.795 0.114 0.954
O 0.152 0.209 0.168
O 0.924 0.078 0.723
O 0.330 0.122 0.967
O 0.819 0.404 0.092
O 0.418 0.301 0.661
O 0.423 0.061 0.730
O 0.863 0.359 0.842
O 0.056 0.517 0.474
O 0.394 0.584 0.725
O 0.858 0.851 0.841
O 0.580 0.753 0.421
O 0.984 0.789 0.623
O 0.299 0.645 0.956
O 0.151 0.959 0.267
O 0.510 0.033 0.507
O 0.908 0.312 0.596
O 0.663 0.192 0.216
O 0.146 0.228 0.412
O 0.569 0.509 0.523
O 0.305 0.408 0.027
O 0.582 0.482 0.279
O 0.063 0.755 0.393
O 0.802 0.631 0.961
O 0.222 0.682 0.179
O 0.670 0.953 0.294
O 0.359 0.853 0.844
O 0.743 0.921 0.064
Sr has 11 or 12 O at 2.48–3.06 Å (uncounted ones from 3.10); Ti has 6 O at 1.83–2.14 Å; Hg has 2 to 6 O at 2.15–2.68 Å (uncounted ones from 2.67); Pb has 10 O at 2.51–2.95 Å.
Volume 11.69 Å³/atom. Energy +1.7 meV/atom.

S22, with 45 atoms in the cell that was calculated:
P1; a 5.484, b 8.629, c 11.725, α 89.2, β 89.8, γ 71.5
Sr 0.369 0.294 0.697
Sr 0.825 0.394 0.474
Sr 0.610 0.840 0.590
Sr 0.043 0.954 0.369
Sr 0.488 0.061 0.146
Ti 0.216 0.622 0.535
Ti 0.663 0.730 0.313
Ti 0.088 0.843 0.090
Ti 0.885 0.287 0.197
Ti 0.311 0.411 0.977
Ti 0.753 0.516 0.756
Ti 0.532 0.956 0.871
Ti 0.004 0.063 0.652
Ti 0.433 0.172 0.425
Hg 0.925 0.182 0.923
Hg 0.703 0.620 0.032
Hg 0.145 0.731 0.810
Pb 0.279 0.508 0.260
O 0.515 0.558 0.620
O 0.443 0.494 0.836
O 0.504 0.172 0.914
O 0.901 0.674 0.430
O 0.003 0.552 0.646
O 0.849 0.274 0.699
O 0.375 0.801 0.180
O 0.400 0.676 0.402
O 0.313 0.397 0.466
O 0.143 0.219 0.303
O 0.190 0.128 0.525
O 0.114 0.840 0.577
O 0.632 0.390 0.062
O 0.643 0.233 0.298
O 0.529 0.953 0.364
O 0.009 0.415 0.871
O 0.158 0.325 0.090
O 0.948 0.075 0.127
O 0.751 0.857 0.996
O 0.891 0.798 0.213
O 0.773 0.509 0.253
O 0.314 0.022 0.736
O 0.244 0.935 0.954
O 0.184 0.626 0.026
O 0.699 0.112 0.533
O 0.847 0.959 0.766
O 0.647 0.727 0.801
Sr has 10 to 12 O at 2.50–3.05 Å (uncounted ones from 3.00); Ti has 6 O at 1.81–2.16 Å; Hg has 2 or 6 O at 2.17–2.73 Å (uncounted ones from 2.64); Pb has 11 O at 2.45–2.92 Å (uncounted ones from 3.00).
Volume 11.69 Å³/atom. Energy +1.7 meV/atom.

S795, with 45 atoms in the cell that was calculated:
P1; a 3.857, b 11.594, c 11.807, α 89.7, β 89.5, γ 89.8
Sr 0.000 0.002 0.992
Sr 0.996 0.991 0.329
Sr 0.004 0.999 0.665
Sr 0.998 0.663 0.991
Sr 0.001 0.330 0.000
Ti 0.498 0.830 0.156
Ti 0.499 0.827 0.499
Ti 0.500 0.829 0.827
Ti 0.496 0.502 0.163
Ti 0.498 0.487 0.827
Ti 0.495 0.500 0.486
Ti 0.496 0.170 0.825
Ti 0.500 0.164 0.487
Ti 0.499 0.161 0.165
Hg 0.993 0.672 0.316
Hg 0.998 0.331 0.649
Hg 0.000 0.331 0.323
Pb 0.997 0.659 0.659
O 0.514 0.002 0.511
O 0.487 0.996 0.171
O 0.505 0.008 0.827
O 0.005 0.839 0.841
O 0.996 0.829 0.174
O 0.011 0.835 0.506
O 0.503 0.844 0.001
O 0.510 0.839 0.672
O 0.509 0.822 0.341
O 0.506 0.665 0.839
O 0.486 0.668 0.146
O 0.518 0.664 0.530
O 0.016 0.495 0.510
O 0.514 0.466 0.668
O 0.005 0.500 0.842
O 0.488 0.552 0.337
O 0.985 0.500 0.176
O 0.497 0.493 0.010
O 0.543 0.340 0.447
O 0.505 0.333 0.859
O 0.461 0.334 0.193
O 0.010 0.173 0.508
O 0.495 0.166 0.009
O 0.002 0.169 0.838
O 0.501 0.198 0.667
O 0.494 0.142 0.337
O 0.986 0.166 0.172
Sr has 11 or 12 O at 2.55–3.01 Å (uncounted ones from 3.07); Ti has 6 O at 1.80–2.18 Å; Hg has 6 to 8 O at 2.29–2.90 Å (uncounted ones from 2.84); Pb has 7 O at 2.40–2.84 Å (uncounted ones from 2.89).
Volume 11.73 Å³/atom. Energy +17.6 meV/atom.
By those neighbours, the Sr polyhedra share corners and faces with one another and form a three-dimensional network; the Ti polyhedra share corners with one another and form a three-dimensional network; the Hg polyhedra share corners, edges and faces with one another and form chains; the Pb polyhedra share corners with one another and form chains. All the bonds between cations and anions together form a three-dimensional network.

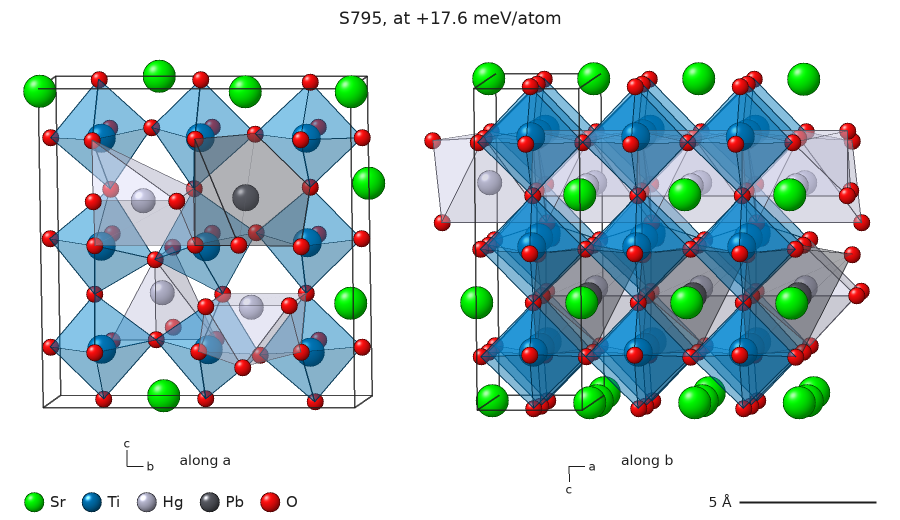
S795, at +17.6 meV/atom, seen along a (left) and along b (right), with its conventional cell outlined. Polyhedra are drawn round Ti, Hg and Pb, and the bonds of Sr are left out.

S822, with 45 atoms in the cell that was calculated:
P1; a 5.501, b 9.451, c 11.608, α 66.0, β 79.0, γ 74.9
Sr 0.026 0.831 0.160
Sr 0.290 0.721 0.617
Sr 0.648 0.941 0.721
Sr 0.991 0.167 0.834
Sr 0.668 0.614 0.052
Ti 0.497 0.996 0.007
Ti 0.836 0.221 0.111
Ti 0.186 0.448 0.230
Ti 0.567 0.659 0.338
Ti 0.754 0.893 0.439
Ti 0.129 0.108 0.545
Ti 0.475 0.332 0.670
Ti 0.808 0.561 0.770
Ti 0.152 0.783 0.887
Hg 0.291 0.068 0.273
Hg 0.657 0.276 0.388
Hg 0.028 0.482 0.505
Pb 0.309 0.397 0.945
O 0.364 0.872 0.942
O 0.167 0.097 0.042
O 0.530 0.830 0.162
O 0.663 0.124 0.046
O 0.572 0.331 0.198
O 0.840 0.022 0.277
O 0.097 0.290 0.165
O 0.337 0.573 0.273
O 0.847 0.543 0.261
O 0.169 0.275 0.387
O 0.482 0.529 0.498
O 0.876 0.707 0.387
O 0.441 0.842 0.388
O 0.476 0.003 0.514
O 0.803 0.720 0.611
O 0.985 0.979 0.501
O 0.754 0.220 0.574
O 0.139 0.959 0.722
O 0.225 0.257 0.613
O 0.171 0.448 0.734
O 0.510 0.154 0.816
O 0.684 0.422 0.725
O 0.484 0.662 0.822
O 0.835 0.393 0.958
O 0.972 0.678 0.830
O 0.855 0.888 0.950
O 0.185 0.593 0.053
Sr has 10 or 11 O at 2.49–2.95 Å (uncounted ones from 3.04); Ti has 6 O at 1.81–2.16 Å; Hg has 2 O at 2.05–2.17 Å; Pb has 10 O at 2.51–2.93 Å.
Volume 11.78 Å³/atom. Energy +19.1 meV/atom.
By those neighbours, the Sr polyhedra share corners and faces with one another and form sheets; the Ti polyhedra share corners and edges with one another and form a three-dimensional network; no two Hg share an anion; the Pb polyhedra share corners with one another and form chains. All the bonds between cations and anions together form a three-dimensional network.

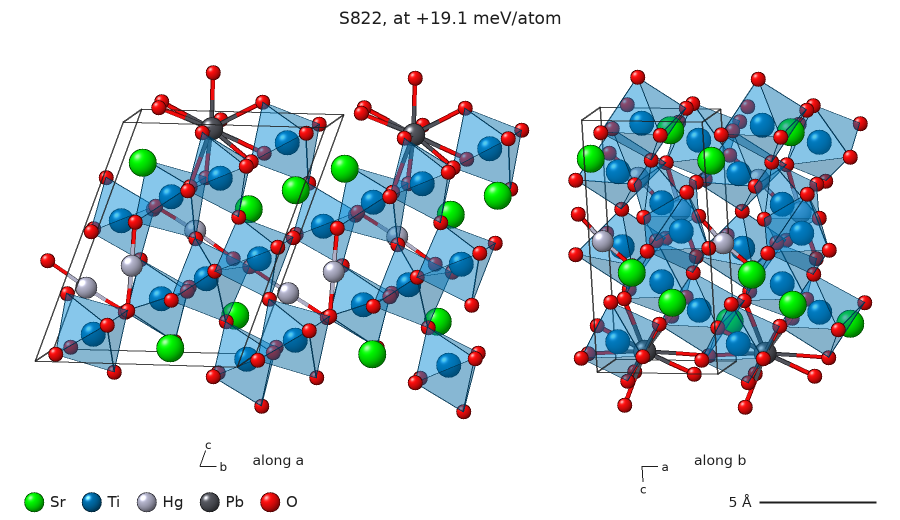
S822, at +19.1 meV/atom, seen along a (left) and along b (right), with its conventional cell outlined. Polyhedra are drawn round Ti, and the bonds of Sr are left out.

S843, with 45 atoms in the cell that was calculated:
P1; a 5.541, b 8.608, c 11.790, α 91.3, β 90.9, γ 108.1
Sr 0.822 0.478 0.553
Sr 0.289 0.373 0.778
Sr 0.061 0.922 0.666
Sr 0.522 0.820 0.887
Sr 0.759 0.266 0.998
Ti 0.208 0.259 0.499
Ti 0.686 0.144 0.725
Ti 0.151 0.041 0.943
Ti 0.898 0.600 0.826
Ti 0.378 0.488 0.054
Ti 0.814 0.380 0.276
Ti 0.657 0.927 0.164
Ti 0.924 0.812 0.386
Ti 0.432 0.704 0.608
Hg 0.374 0.583 0.338
Hg 0.009 0.699 0.097
Hg 0.569 0.033 0.452
Pb 0.238 0.165 0.220
O 0.597 0.424 0.152
O 0.466 0.718 0.118
O 0.854 0.000 0.042
O 0.962 0.304 0.403
O 0.934 0.598 0.338
O 0.592 0.852 0.331
O 0.485 0.188 0.579
O 0.333 0.466 0.568
O 0.729 0.743 0.512
O 0.213 0.751 0.512
O 0.111 0.024 0.423
O 0.479 0.356 0.372
O 0.685 0.647 0.723
O 0.561 0.917 0.675
O 0.983 0.188 0.616
O 0.094 0.552 0.966
O 0.018 0.828 0.879
O 0.393 0.106 0.819
O 0.892 0.099 0.831
O 0.790 0.372 0.773
O 0.186 0.642 0.733
O 0.371 0.997 0.043
O 0.236 0.275 0.990
O 0.599 0.548 0.936
O 0.956 0.861 0.220
O 0.668 0.138 0.226
O 0.087 0.415 0.180
Sr has 11 or 12 O at 2.54–3.07 Å; Ti has 5 or 6 O at 1.79–2.16 Å, not counting any longer bonds; Hg has 2 to 4 O at 2.07–2.53 Å (uncounted ones from 2.50); Pb has 8 O at 2.46–2.90 Å (uncounted ones from 2.97).
Volume 11.87 Å³/atom. Energy +21.2 meV/atom.
By those neighbours, the Sr polyhedra share corners and faces with one another and form sheets; the Ti polyhedra share corners and edges with one another and form a three-dimensional network; the Hg polyhedra share corners with one another and form isolated groups; no two Pb share an anion. All the bonds between cations and anions together form a three-dimensional network.

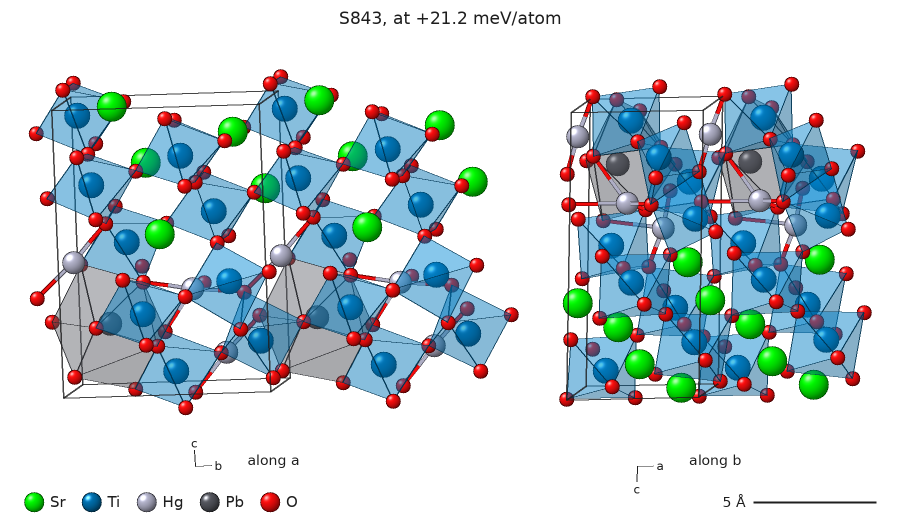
S843, at +21.2 meV/atom, seen along a (left) and along b (right), with its conventional cell outlined. Polyhedra are drawn round Ti and Pb, and the bonds of Sr are left out.

The lowest state's formation energy from the elements is -2.850 eV per atom. It lies at +33.4 meV/atom against the lowest mixture of the competing phases that were tried. At 0 K in this potential, Sr5Ti9Hg3PbO27 is unstable against decomposition into Ti3PbO7, SrTiO3, TiO2 and HgO. In this potential, at 100, 200, 300, 450 and 600 K Sr5Ti9Hg3PbO27 is unstable, and would split into HgO, SrTiO3, Ti3PbO7 and TiO2; at 750 and 900 K it is unstable, and would split into SrTiO3, Ti3PbO7, TiO2, Hg gas and O2 gas.
